# The statistical mechanics of Y2Ta2Po

Y2Ta2Po is treated as an alloy, with no charges. This works out the orderings within each of its polymorphs, which polymorph is lowest at each temperature, and whether it would split into other compounds. These energies come from the open learned potential PET-MAD (pet-mad-s v1.6.0), an open potential that learned r²SCAN, not from DFT, and are for static structures at zero pressure. Heights are in meV per atom above the lowest state that the search found. A structure is given by its space group, its conventional cell in Å and degrees, and one atom of each site, with its Wyckoff position and fractional coordinates. Wave vectors and meshes refer to the primitive cell that was calculated, which isn't always the one printed. An atom's neighbours are those within 1.2 times the distance of its nearest, with each distance scaled by the two atoms' covalent radii, and any within the sum of those radii.

## Exchanges

The energy in eV to exchange two atoms and relax, from the cheapest to the dearest exchange tried:
In S1, in a cell of 40 atoms: Y with Ta, 2.60 to 3.51; Y with Po, 2.86 to 4.54; Ta with Po, 5.12 to 6.37.
In S2, in a cell of 40 atoms: Y with Ta, 2.60 to 3.56; Y with Po, 2.79 to 4.47; Ta with Po, 5.04 to 6.32.
In S4, in a cell of 60 atoms: Y with Ta, -0.18 to 3.97; Y with Po, 3.78 to 4.57; Ta with Po, 3.42 to 6.45.
In S5, in a cell of 60 atoms: Y with Ta, -0.17 to 3.53; Y with Po, 0.00 to 5.09; Ta with Po, 2.68 to 6.36.

## Competing phases

46 phases of these elements were relaxed in the same potential. They are known or predicted structures, some with an element swapped. The lowest mixture of them with the composition Y2Ta2Po, by shares of the atoms, with formation energies in eV per atom:
0.4000 of Ta (Im-3m), 0.0000
0.1600 of YPo (Amm2), -1.1585
0.4400 of Y8Po3 (C2/m), -0.6706
The mixture's formation energy is -0.4804 and that of the lowest state of Y2Ta2Po is -0.3940 eV per atom, so the crystal lies 86.4 meV/atom above the mixture at 0 K, without zero-point energy. At 0 K in this potential, Y2Ta2Po is unstable against decomposition into Ta, YPo and Y8Po3. A competing phase that the list lacks would raise that height.

Other phases, with the space group that each started in, its formation energy in eV per atom and its height in meV per atom above that mixture's plane:
YPo (P63/mmc) -1.158, +1
Y2Po (Pnma) -0.798, +2
Y3Po (Cmcm) -0.606, +15
Y3Po4 (Pbam) -1.296, +16
Ta (P-421m) 0.016, +16
Ta (P42/mnm) 0.016, +16
Y3Po2 (Pnma) -0.921, +23
YPo (P63/mmc) -1.129, +29
Y5Po6 (C2/m) -1.225, +32
Y8Po (P-62m) -0.291, +33
Y9Po2 (Cmc21) -0.437, +39
Y7Po (Cmcm) -0.306, +48
Y2Po3 (Fddd) -1.311, +62
Y7Po2 (Pnma) -0.497, +65
Y2Po3 (P-1) -1.306, +67
Y5Po7 (C2/m) -1.254, +84
Y (P63/mmc) 0.000, +85
YPo (Fm-3m) -1.072, +86
Y3Po4 (C2/m) -1.217, +95
Y (R-3m) 0.023, +108
Y2Po3 (Pnma) -1.254, +119
Y (P63/mmc) 0.035, +120
Y (Fm-3m) 0.047, +132
Y5Po8 (C2/m) -1.246, +160
YPo2 (Immm) -1.108, +409
YPo2 (P4/nmm) -1.034, +482
Y2Po5 (Cmcm) -0.918, +701
Ta21Po13 (P6mm) -0.149, +705
Ta2Po (P4/nmm) -0.026, +718
Ta3Po2 (I4/mmm) -0.028, +865
YPo3 (Cmcm) -0.827, +868
Ta2Po3 (C2/m) -0.061, +1278
TaPo3 (P21/m) 0.016, +1690
TaPo3 (P21/m) 0.022, +1696
TaPo4 (P4/mcc) -0.025, +1760
TaPo5 (Cmcm) 0.044, +1904
Po (P3221) 0.000, +2232
Po (Pm-3m) 0.012, +2244
Po (C2/m) 0.013, +2244
Po (R-3m) 0.013, +2244

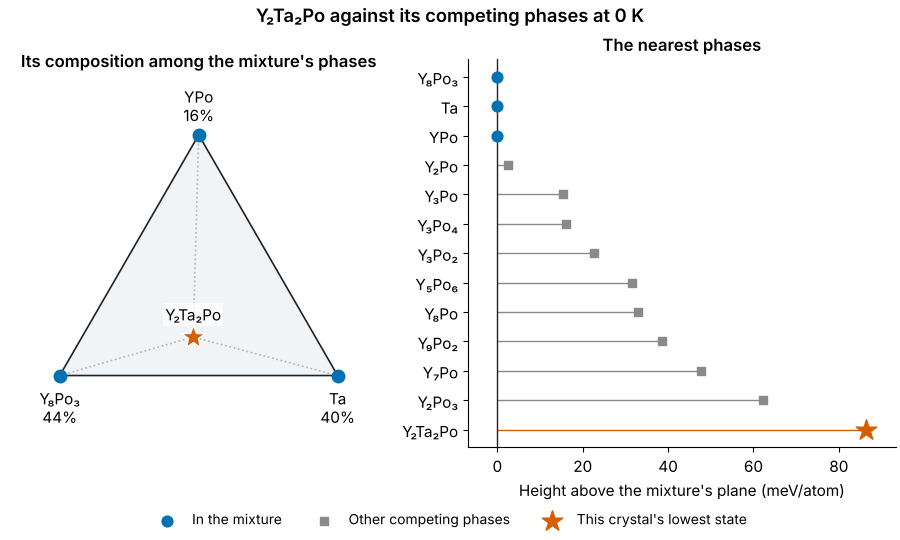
At 0 K the lowest state of Y2Ta2Po lies 86.4 meV/atom above the lowest mixture of the competing phases that were tried, which by shares of the atoms is 44% Y8Po3, 40% Ta and 16% YPo. On the right, the lowest form of each nearby phase is set against a plane through the mixture's energies.

## The polymorphs against temperature

A polymorph is one ordered structure, or one framework with all its orderings, and states of nearly the same structure count as one. Its free energy is its static energy, with the free energy of its own orderings if it has any, plus harmonic vibrations, which for a framework are interpolated between those of up to three orderings. The symmetry copies of a framework's lowest ordering don't count as entropy in it. Polymorphs don't mix: at each temperature the crystal takes the one of lowest free energy. The harmonic estimate flatters floppy frameworks, above all when hot, and knows nothing of melting. Orderings are worked out for only a few frameworks at most, so any other polymorph has no entropy of mixing, and its free energy is an upper bound.

The polymorphs in order of free energy at 300 K, with the space group (at a tolerance of its own, so it can differ from the other tables') and the volume in Å³/atom of the lowest state, and the energy in meV per atom above the products: static, and then the free energy at 100, 300, 600 and 900 K:
S1, Cmcm, 26.91: +86.4; +88.5, +90.9, +95.5, +101.3
S3, P1, 27.02: +132.9; +134.7, +136.6, +140.5, +145.5
S4, Pm, 26.92: +133.5; +135.6, +138.0, +142.6, +148.3
S6, Pm, 27.27: +137.3; +138.5, +139.3, +141.4, +144.6
S7, C2/c, 26.75: +143.1; +143.2, +142.2, +141.4, +141.8 (soft modes, so its free energy is rough)
S8, Cm, 27.03: +149.2; +149.9, +150.2, +151.3, +153.7
S10, Cm, 27.55: +152.3; +153.2, +153.4, +154.6, +156.9
S11, P2, 26.82: +152.5; +153.7, +154.6, +156.7, +160.0
S9, P1, 26.99: +151.7; +153.3, +154.8, +158.0, +162.4
S12, P1, 26.94: +153.2; +154.3, +155.0, +156.9, +160.0
S17, Cm, 27.28: +155.1; +155.7, +155.7, +156.5, +158.4
S13, Cm, 27.20: +153.3; +154.7, +155.9, +158.6, +162.4
S20, Cm, 27.24: +156.2; +156.6, +156.1, +156.2, +157.4
S19, P1, 27.17: +155.4; +156.3, +156.8, +158.4, +161.1

Would Y2Ta2Po split into other compounds? At each temperature in K, its lowest polymorph, that polymorph's free energy in meV per atom above the products', so that it splits where this is positive, and the reaction:
0 (static): S1, +86.4; 5 Y2Ta2Po → 10 Ta + 2 YPo + Y8Po3
100: S1, +88.5; 5 Y2Ta2Po → 10 Ta + 2 YPo + Y8Po3
200: S1, +89.7; 5 Y2Ta2Po → 10 Ta + 2 YPo + Y8Po3
300: S1, +90.9; 5 Y2Ta2Po → 10 Ta + 2 YPo + Y8Po3
450: S1, +93.0; 5 Y2Ta2Po → 10 Ta + 2 YPo + Y8Po3
600: S1, +95.5; 23 Y2Ta2Po → 46 Ta + 2 Y3Po4 + 5 Y8Po3
750: S1, +98.2; 23 Y2Ta2Po → 46 Ta + 2 Y3Po4 + 5 Y8Po3
900: S1, +101.3; 33 Y2Ta2Po → 66 Ta + 7 Y8Po3 + 2 Y5Po6

In this potential, at 100, 200, 300 and 450 K Y2Ta2Po is unstable, and would split into Ta, Y8Po3 and YPo; at 600 and 750 K it is unstable, and would split into Ta, Y3Po4 and Y8Po3; at 900 K it is unstable, and would split into Ta, Y5Po6 and Y8Po3. The products are the lowest mixture of the competing phases at each temperature, as ordered harmonic solids or ideal gases at 1 bar. There are no liquids, so a temperature at which a gas appears is rough. They form no solid solutions, which flatters a hot crystal. Nothing here says how fast it would split. Among the products at 0 K, YPo and Y8Po3 came from a known structure with an element swapped.

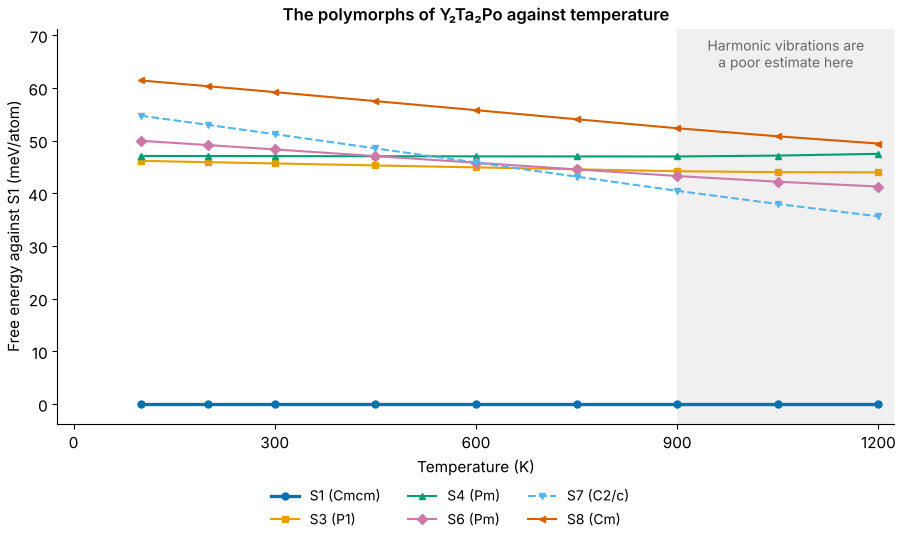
The free energies of the 6 polymorphs that come nearest to the lowest at some temperature up to 900 K, each with harmonic vibrations and any orderings of its own. The lowest is S1 from 100 to 900 K. The next is S3 at 300 K, 45.7 meV/atom higher, and S7 at 900 K, 40.5 meV/atom higher. Dashed lines are rough: S7 owes much to soft modes, where the harmonic estimate is poor.

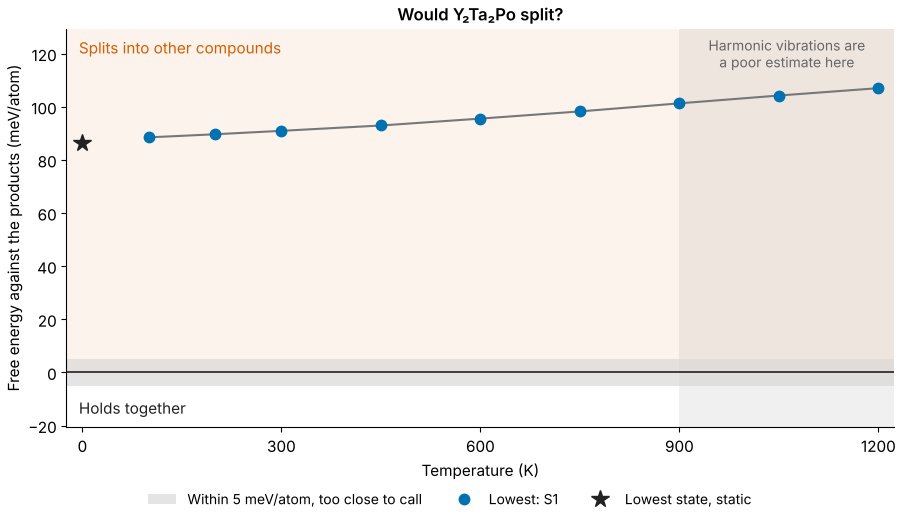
The free energy of the lowest polymorph against the lowest products at each temperature, in the learned potential with harmonic vibrations on both sides. It lies at +90.9 meV/atom at 300 K and +101.3 at 900 K. The products are Ta, Y8Po3 and YPo at 300 K, and Ta, Y5Po6 and Y8Po3 at 900 K. They form no solid solutions, and nothing is allowed to melt.
